# Powder patterns and thermal motion: BaMgZnCd2O5, polymorph F1

DFT here is VASP in r²SCAN+rVV10.

The nominal charges in BaMgZnCd2O5 are Ba +2, Mg +2, Zn +2, Cd +2 and O -2.

The phonons here are calculated in the learned interatomic potential that was used for the structure search.

A powder pattern is how a laboratory would recognise the phase. The lines' places follow from the cell by Bragg's law, λ = 2d sin θ, and their strengths from the structure factor F = Σ f·exp(−2π² g·U·g)·exp(2πi g·r), summed over the atoms. Here g is the reciprocal vector of length 1/d, r an atom's place, U its tensor of mean square displacements, and f its scattering strength. For X-rays f starts at the atomic number and falls with sin θ/λ, and for neutrons it's a fixed length, which doesn't grow with the atomic number. Both come from standard tables for neutral, natural atoms. The wavelength is set to λ = 1.5406 Å (copper Kα₁) throughout.

Polymorph F1 is an ensemble of orderings. Patterns were simulated for ordering F1-1 (Cmc2_1, 20 atoms) and ordering F1-18 (P1, 40 atoms), which stand for 78% and 22% of its weight at 300 K, each for itself and for any uncalculated orderings that are assigned to it. The drawn pattern is their sum with those weights. Each is a periodic ordering, so disorder within a crystal isn't included.

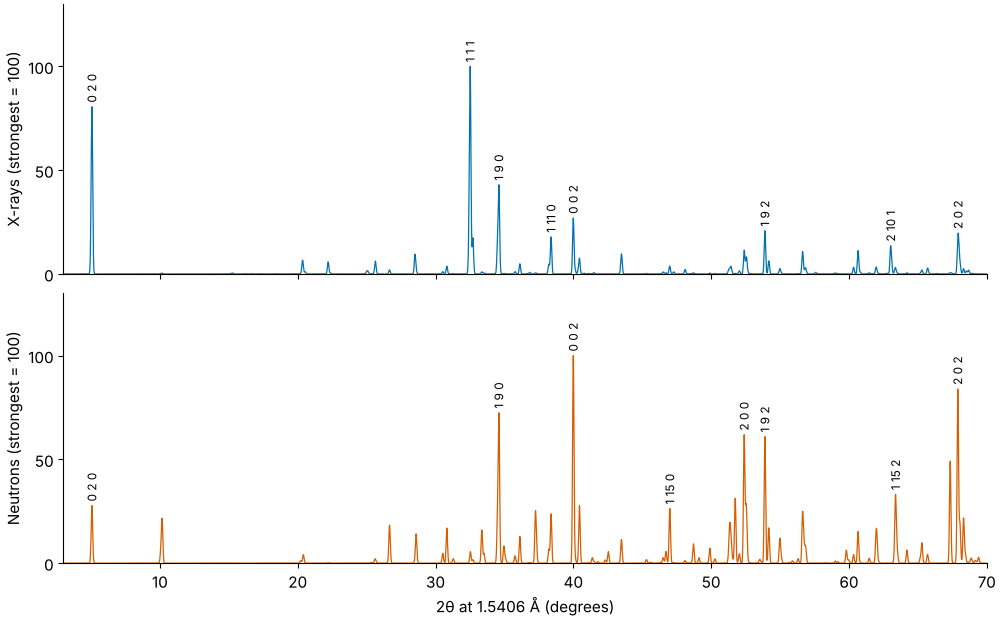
The calculated powder pattern of ordering F1-1 and ordering F1-18, added by their weights as separate crystallites, for X-rays (top) and neutrons (bottom). Lines are given a full width of 0.12°, and some strong peaks are labelled, in the conventional cell of ordering F1-1, by the reflection that adds the most at their top.

## Ordering F1-1

DFT's static cell, in Cmc2_1, has a = 3.470, b = 34.663 and c = 4.486 Å, with α = 90.0°, β = 90.0° and γ = 90.0°. The thermal strain comes from the learned potential's phonons in twelve strained cells. To first order it is the elastic compliance times Σ E·γ/V, where E is a mode's energy with its zero-point part, γ its Grüneisen tensor and V the volume. At 300 K that gives 0.58%, 0.36% and 0.42% along a, b and c. The cell then has a = 3.490, b = 34.787 and c = 4.505 Å, with α = 90.0°, β = 90.0° and γ = 90.0°, which is 1.4% larger in volume. The fractional coordinates are left as DFT's.

### Thermal motion

An atom of mass m has U = Σ E·e·e*/(m·ω²), averaged over the mesh's wave vectors and summed over the branches, where E is a mode's energy with its zero-point part and e the atom's part of its eigenvector. These come from the learned potential's harmonic phonons, on a mesh of 18×14×4. A finite mesh misses a little of the longest waves' motion. At 300 K the distinct sites have the following, in Å², with B = 8π²U for the mean.

| Element and Wyckoff letter | x | y | z | Least U | Middle | Greatest | Mean U | B |
| --- | --- | --- | --- | --- | --- | --- | --- | --- |
| O a | 0.5000 | 0.7760 | 0.2431 | 0.0056 | 0.0084 | 0.0089 | 0.0076 | 0.60 |
| O a | 0.0000 | 0.8189 | 0.7430 | 0.0059 | 0.0077 | 0.0086 | 0.0074 | 0.58 |
| O a | 0.5000 | 0.5548 | 0.2333 | 0.0057 | 0.0070 | 0.0083 | 0.0070 | 0.55 |
| O a | 0.5000 | 0.6153 | 0.7405 | 0.0050 | 0.0095 | 0.0129 | 0.0092 | 0.72 |
| O a | 0.5000 | 0.9690 | 0.2313 | 0.0053 | 0.0056 | 0.0089 | 0.0066 | 0.52 |
| Mg a | 0.5000 | 0.5580 | 0.7497 | 0.0049 | 0.0052 | 0.0104 | 0.0068 | 0.54 |
| Zn a | 0.0000 | 0.5256 | 0.2518 | 0.0050 | 0.0062 | 0.0089 | 0.0067 | 0.53 |
| Cd a | 0.0000 | 0.8210 | 0.2432 | 0.0048 | 0.0053 | 0.0079 | 0.0060 | 0.47 |
| Cd a | 0.5000 | 0.7740 | 0.7431 | 0.0044 | 0.0067 | 0.0068 | 0.0059 | 0.47 |
| Ba a | 0.0000 | 0.6182 | 0.2448 | 0.0060 | 0.0066 | 0.0098 | 0.0075 | 0.59 |

| T (K) | Mean U of O | Mean U of Mg | Mean U of Zn | Mean U of Cd | Mean U of Ba |
| --- | --- | --- | --- | --- | --- |
| 0 | 0.0034 | 0.0026 | 0.0018 | 0.0013 | 0.0014 |
| 100 | 0.0041 | 0.0034 | 0.0027 | 0.0023 | 0.0027 |
| 200 | 0.0056 | 0.0049 | 0.0046 | 0.0041 | 0.0051 |
| 300 | 0.0076 | 0.0068 | 0.0067 | 0.0060 | 0.0075 |
| 400 | 0.0096 | 0.0088 | 0.0088 | 0.0079 | 0.0099 |
| 600 | 0.0139 | 0.0128 | 0.0131 | 0.0118 | 0.0148 |
| 900 | 0.0206 | 0.0190 | 0.0196 | 0.0176 | 0.0222 |

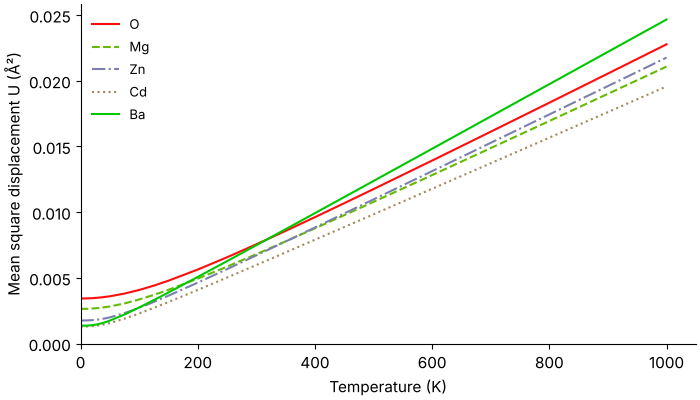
The harmonic mean square displacement along one direction in ordering F1-1, averaged over directions and over each element's atoms. What remains at 0 K is zero-point motion.

### The strongest X-ray line, worked through

For 0 2 0, d = 17.3936 Å, so 2θ = 5.08° and sin θ/λ = 0.0287 per Å. Each element's sum is over its atoms in the calculated cell of 20, and holds their phases and thermal factors.

| Element | f (electrons) | Sum, real part | Imaginary part |
| --- | --- | --- | --- |
| O | 7.93 | 0.448 | 0.000 |
| Mg | 11.82 | 1.492 | 0.000 |
| Zn | 29.79 | 1.897 | 0.000 |
| Cd | 47.69 | −3.165 | 0.000 |
| Ba | 55.40 | 0.171 | 0.000 |

Adding f times each sum gives |F| = 63.8 electrons. The line's strength is |F|² times the number of equivalent reflections, 2, times the Lorentz and polarisation factor (1 + cos²2θ)/(sin²θ·cos θ) = 1016.7. Neutrons have the same form without the factor 1 + cos²2θ.

### Lines

From 2θ = 3.1° to 70°, 71 distinct reflections reach 1% of the strongest for X-rays or for neutrons. Reflections that overlap are listed apart.

| h k l | d (Å) | 2θ (°) | Equivalents | X-ray F (electrons) | X-ray strength (strongest = 100) | Neutron F (fm) | Neutron strength (strongest = 100) |
| --- | --- | --- | --- | --- | --- | --- | --- |
| 0 2 0 | 17.3936 | 5.08 | 2 | 63.8 | 100.0 | 6.8 | 23.3 |
| 0 4 0 | 8.6968 | 10.16 | 2 | 9.2 | 0.5 | 12.8 | 20.6 |
| 0 2 1 | 4.3610 | 20.35 | 4 | 56.5 | 9.4 | 1.6 | 0.2 |
| 0 8 0 | 4.3484 | 20.41 | 2 | 31.2 | 1.4 | 11.3 | 4.0 |
| 0 4 1 | 4.0001 | 22.21 | 4 | 60.0 | 8.9 | 2.1 | 0.2 |
| 0 6 1 | 3.5573 | 25.01 | 4 | 29.2 | 1.6 | 0.8 | 0.0 |
| 0 10 0 | 3.4787 | 25.59 | 2 | 32.2 | 1.0 | 7.5 | 1.1 |
| 1 1 0 | 3.4723 | 25.63 | 4 | 68.1 | 8.5 | 5.2 | 1.1 |
| 1 3 0 | 3.3417 | 26.65 | 4 | 41.3 | 2.9 | 19.9 | 14.9 |
| 0 8 1 | 3.1287 | 28.51 | 4 | 82.7 | 10.0 | 5.1 | 0.8 |
| 1 5 0 | 3.1193 | 28.59 | 4 | 28.6 | 1.2 | 18.1 | 10.8 |
| 0 12 0 | 2.8989 | 30.82 | 2 | 96.7 | 5.8 | 34.4 | 16.9 |
| 1 7 0 | 2.8559 | 31.30 | 4 | 9.0 | 0.1 | 8.0 | 1.8 |
| 0 10 1 | 2.7534 | 32.49 | 4 | 248.0 | 67.8 | 2.4 | 0.1 |
| 1 1 1 | 2.7502 | 32.53 | 8 | 203.1 | 90.7 | 10.3 | 5.4 |
| 1 3 1 | 2.6839 | 33.36 | 8 | 26.8 | 1.5 | 18.0 | 15.9 |
| 1 9 0 | 2.5902 | 34.60 | 4 | 256.2 | 63.1 | 55.1 | 70.0 |
| 1 5 1 | 2.5646 | 34.96 | 8 | 14.5 | 0.4 | 13.4 | 8.2 |
| 0 14 0 | 2.4848 | 36.12 | 2 | 130.9 | 7.5 | 34.8 | 12.9 |
| 0 12 1 | 2.4378 | 36.84 | 4 | 37.0 | 1.1 | 4.2 | 0.4 |
| 1 7 1 | 2.4121 | 37.25 | 8 | 20.5 | 0.7 | 23.9 | 22.9 |
| 1 11 0 | 2.3434 | 38.38 | 4 | 188.9 | 27.3 | 35.2 | 23.7 |
| 0 0 2 | 2.2525 | 40.00 | 2 | 343.1 | 41.1 | 106.2 | 100.0 |
| 1 9 1 | 2.2455 | 40.12 | 8 | 42.8 | 2.5 | 7.5 | 2.0 |
| 0 2 2 | 2.2338 | 40.34 | 4 | 53.1 | 1.9 | 5.9 | 0.6 |
| 0 4 2 | 2.1805 | 41.37 | 4 | 7.0 | 0.0 | 12.5 | 2.6 |
| 1 13 0 | 2.1235 | 42.54 | 4 | 15.0 | 0.1 | 18.7 | 5.6 |
| 1 11 1 | 2.0789 | 43.50 | 8 | 106.5 | 13.1 | 17.6 | 9.5 |
| 0 8 2 | 2.0001 | 45.30 | 4 | 26.4 | 0.4 | 11.0 | 1.7 |
| 0 18 0 | 1.9326 | 46.98 | 2 | 119.1 | 3.4 | 37.2 | 9.3 |
| 1 15 0 | 1.9315 | 47.01 | 4 | 72.6 | 2.6 | 36.7 | 18.0 |
| 1 13 1 | 1.9208 | 47.29 | 8 | 39.9 | 1.5 | 3.2 | 0.3 |
| 1 1 2 | 1.8897 | 48.11 | 8 | 56.8 | 3.0 | 5.1 | 0.7 |
| 1 3 2 | 1.8678 | 48.71 | 8 | 31.2 | 0.9 | 19.2 | 9.3 |
| 1 5 2 | 1.8261 | 49.90 | 8 | 26.4 | 0.6 | 17.3 | 7.3 |
| 0 12 2 | 1.7787 | 51.33 | 4 | 76.0 | 2.3 | 32.9 | 12.5 |
| 1 15 1 | 1.7752 | 51.43 | 8 | 78.2 | 4.8 | 13.7 | 4.3 |
| 1 7 2 | 1.7686 | 51.64 | 8 | 7.2 | 0.0 | 7.3 | 1.2 |
| 1 17 0 | 1.7652 | 51.75 | 4 | 32.2 | 0.4 | 52.3 | 31.1 |
| 2 0 0 | 1.7449 | 52.39 | 2 | 301.2 | 17.2 | 104.7 | 61.1 |
| 0 20 0 | 1.7394 | 52.57 | 2 | 220.0 | 9.1 | 51.0 | 14.4 |
| 2 4 0 | 1.7108 | 53.52 | 4 | 4.5 | 0.0 | 12.7 | 1.7 |
| 1 9 2 | 1.6997 | 53.90 | 8 | 211.5 | 31.9 | 53.6 | 61.1 |
| 0 14 2 | 1.6688 | 54.98 | 4 | 106.4 | 3.9 | 33.6 | 11.6 |
| 1 17 1 | 1.6435 | 55.90 | 8 | 10.9 | 0.1 | 7.4 | 1.1 |
| 1 11 2 | 1.6239 | 56.63 | 8 | 157.6 | 15.8 | 34.6 | 23.6 |
| 0 20 1 | 1.6226 | 56.68 | 4 | 58.3 | 1.1 | 4.6 | 0.2 |
| 1 19 0 | 1.6213 | 56.73 | 4 | 24.7 | 0.2 | 28.4 | 7.9 |
| 2 2 1 | 1.6200 | 56.78 | 8 | 43.6 | 1.2 | 1.1 | 0.0 |
| 2 8 0 | 1.6194 | 56.81 | 4 | 26.1 | 0.2 | 11.2 | 1.2 |
| 2 4 1 | 1.5993 | 57.58 | 8 | 44.1 | 1.2 | 2.0 | 0.1 |
| 1 13 2 | 1.5451 | 59.81 | 8 | 12.0 | 0.1 | 18.6 | 6.3 |
| 1 19 1 | 1.5255 | 60.66 | 8 | 173.4 | 16.4 | 29.2 | 15.1 |
| 2 8 1 | 1.5239 | 60.73 | 8 | 63.9 | 2.2 | 4.5 | 0.4 |
| 1 21 0 | 1.4965 | 61.96 | 4 | 118.9 | 3.7 | 32.6 | 9.1 |
| 2 12 0 | 1.4950 | 62.03 | 4 | 69.8 | 1.3 | 32.9 | 9.2 |
| 2 10 1 | 1.4738 | 63.02 | 8 | 194.5 | 19.0 | 2.1 | 0.1 |
| 0 18 2 | 1.4667 | 63.36 | 4 | 101.1 | 2.5 | 36.2 | 10.9 |
| 1 15 2 | 1.4662 | 63.38 | 8 | 59.7 | 1.8 | 35.3 | 20.7 |
| 0 24 0 | 1.4495 | 64.21 | 2 | 81.8 | 0.8 | 39.3 | 6.3 |
| 2 14 0 | 1.4280 | 65.29 | 4 | 96.1 | 2.1 | 33.0 | 8.6 |
| 1 21 1 | 1.4202 | 65.69 | 8 | 88.3 | 3.6 | 15.8 | 4.0 |
| 1 17 2 | 1.3894 | 67.34 | 8 | 23.5 | 0.2 | 50.4 | 38.6 |
| 0 24 1 | 1.3798 | 67.87 | 4 | 97.6 | 2.0 | 7.3 | 0.4 |
| 2 0 2 | 1.3794 | 67.89 | 4 | 256.1 | 14.0 | 101.3 | 77.3 |
| 0 10 3 | 1.3787 | 67.94 | 4 | 186.4 | 7.4 | 5.9 | 0.3 |
| 1 1 3 | 1.3783 | 67.96 | 8 | 150.2 | 9.6 | 9.7 | 1.4 |
| 0 20 2 | 1.3767 | 68.05 | 4 | 189.1 | 7.6 | 49.7 | 18.5 |
| 1 3 3 | 1.3697 | 68.44 | 8 | 17.6 | 0.1 | 17.2 | 4.4 |
| 2 4 2 | 1.3624 | 68.86 | 8 | 2.9 | 0.0 | 12.4 | 2.3 |
| 1 5 3 | 1.3530 | 69.41 | 8 | 9.2 | 0.0 | 13.8 | 2.8 |

## Ordering F1-18

DFT's static cell, in P1, has a = 5.650, b = 5.650 and c = 17.531 Å, with α = 93.5°, β = 93.4° and γ = 104.6°. The thermal strain comes from the learned potential's phonons in twelve strained cells. To first order it is the elastic compliance times Σ E·γ/V, where E is a mode's energy with its zero-point part, γ its Grüneisen tensor and V the volume. At 300 K that gives 0.11%, 0.10% and 0.64% along a, b and c. The cell then has a = 5.656, b = 5.656 and c = 17.643 Å, with α = 93.5°, β = 93.5° and γ = 104.0°, which is 1.1% larger in volume. The fractional coordinates are left as DFT's.

### Thermal motion

An atom of mass m has U = Σ E·e·e*/(m·ω²), averaged over the mesh's wave vectors and summed over the branches, where E is a mode's energy with its zero-point part and e the atom's part of its eigenvector. These come from the learned potential's harmonic phonons, on a mesh of 10×10×4. A finite mesh misses a little of the longest waves' motion. At 300 K the distinct sites have the following, in Å², with B = 8π²U for the mean.

| Element and Wyckoff letter | x | y | z | Least U | Middle | Greatest | Mean U | B |
| --- | --- | --- | --- | --- | --- | --- | --- | --- |
| O a | 0.9869 | 0.7437 | 0.4487 | 0.0055 | 0.0083 | 0.0088 | 0.0075 | 0.59 |
| O a | 0.9610 | 0.2220 | 0.3624 | 0.0059 | 0.0076 | 0.0085 | 0.0073 | 0.58 |
| O a | 0.0333 | 0.7878 | 0.6383 | 0.0059 | 0.0076 | 0.0085 | 0.0073 | 0.58 |
| O a | 0.0076 | 0.2661 | 0.5517 | 0.0055 | 0.0083 | 0.0087 | 0.0075 | 0.59 |
| O a | 0.0852 | 0.8620 | 0.8903 | 0.0058 | 0.0070 | 0.0085 | 0.0071 | 0.56 |
| O a | 0.3136 | 0.5725 | 0.7691 | 0.0050 | 0.0100 | 0.0131 | 0.0094 | 0.74 |
| O a | 0.8816 | 0.6444 | 0.0604 | 0.0054 | 0.0055 | 0.0093 | 0.0067 | 0.53 |
| O a | 0.1099 | 0.3686 | 0.9389 | 0.0055 | 0.0056 | 0.0089 | 0.0066 | 0.52 |
| O a | 0.6813 | 0.4373 | 0.2311 | 0.0051 | 0.0100 | 0.0131 | 0.0094 | 0.74 |
| O a | 0.9069 | 0.1499 | 0.1083 | 0.0056 | 0.0069 | 0.0074 | 0.0066 | 0.52 |
| O a | 0.4822 | 0.2404 | 0.4488 | 0.0055 | 0.0083 | 0.0088 | 0.0075 | 0.59 |
| O a | 0.4648 | 0.7187 | 0.3620 | 0.0059 | 0.0075 | 0.0084 | 0.0073 | 0.58 |
| O a | 0.5298 | 0.2907 | 0.6385 | 0.0059 | 0.0077 | 0.0086 | 0.0074 | 0.58 |
| O a | 0.5121 | 0.7689 | 0.5515 | 0.0055 | 0.0083 | 0.0087 | 0.0075 | 0.59 |
| O a | 0.6042 | 0.3424 | 0.8890 | 0.0058 | 0.0069 | 0.0073 | 0.0067 | 0.53 |
| O a | 0.8147 | 0.0709 | 0.7683 | 0.0050 | 0.0094 | 0.0128 | 0.0091 | 0.72 |
| O a | 0.3885 | 0.1513 | 0.0605 | 0.0054 | 0.0055 | 0.0093 | 0.0067 | 0.53 |
| O a | 0.6029 | 0.8617 | 0.9389 | 0.0055 | 0.0056 | 0.0089 | 0.0066 | 0.52 |
| O a | 0.1785 | 0.9406 | 0.2321 | 0.0050 | 0.0095 | 0.0128 | 0.0091 | 0.72 |
| O a | 0.3871 | 0.6706 | 0.1102 | 0.0056 | 0.0067 | 0.0083 | 0.0069 | 0.54 |
| Mg a | 0.1407 | 0.3943 | 0.0516 | 0.0049 | 0.0057 | 0.0103 | 0.0069 | 0.55 |
| Mg a | 0.8436 | 0.1000 | 0.8832 | 0.0051 | 0.0052 | 0.0071 | 0.0058 | 0.46 |
| Mg a | 0.6341 | 0.8878 | 0.0516 | 0.0049 | 0.0057 | 0.0102 | 0.0069 | 0.55 |
| Mg a | 0.1516 | 0.9096 | 0.1169 | 0.0050 | 0.0052 | 0.0069 | 0.0057 | 0.45 |
| Zn a | 0.3410 | 0.6020 | 0.8818 | 0.0052 | 0.0053 | 0.0124 | 0.0076 | 0.60 |
| Zn a | 0.8580 | 0.6142 | 0.9475 | 0.0050 | 0.0063 | 0.0090 | 0.0068 | 0.54 |
| Zn a | 0.6591 | 0.4027 | 0.1183 | 0.0052 | 0.0053 | 0.0121 | 0.0075 | 0.59 |
| Zn a | 0.3616 | 0.1180 | 0.9475 | 0.0050 | 0.0063 | 0.0090 | 0.0068 | 0.53 |
| Cd a | 0.7126 | 0.4695 | 0.3594 | 0.0046 | 0.0055 | 0.0078 | 0.0060 | 0.47 |
| Cd a | 0.2354 | 0.4929 | 0.4523 | 0.0043 | 0.0066 | 0.0067 | 0.0059 | 0.46 |
| Cd a | 0.7592 | 0.5168 | 0.5486 | 0.0043 | 0.0067 | 0.0068 | 0.0059 | 0.47 |
| Cd a | 0.2822 | 0.5401 | 0.6413 | 0.0047 | 0.0054 | 0.0079 | 0.0060 | 0.47 |
| Cd a | 0.2120 | 0.9696 | 0.3583 | 0.0048 | 0.0051 | 0.0079 | 0.0060 | 0.47 |
| Cd a | 0.7353 | 0.9928 | 0.4524 | 0.0044 | 0.0065 | 0.0066 | 0.0058 | 0.46 |
| Cd a | 0.2592 | 0.0169 | 0.5485 | 0.0043 | 0.0065 | 0.0066 | 0.0058 | 0.46 |
| Cd a | 0.7826 | 0.0402 | 0.6423 | 0.0048 | 0.0051 | 0.0080 | 0.0060 | 0.47 |
| Ba a | 0.8128 | 0.5709 | 0.7646 | 0.0059 | 0.0066 | 0.0098 | 0.0074 | 0.59 |
| Ba a | 0.1834 | 0.4392 | 0.2367 | 0.0061 | 0.0066 | 0.0099 | 0.0075 | 0.59 |
| Ba a | 0.3130 | 0.0711 | 0.7646 | 0.0058 | 0.0066 | 0.0098 | 0.0074 | 0.59 |
| Ba a | 0.6819 | 0.9377 | 0.2367 | 0.0061 | 0.0065 | 0.0099 | 0.0075 | 0.59 |

| T (K) | Mean U of O | Mean U of Mg | Mean U of Zn | Mean U of Cd | Mean U of Ba |
| --- | --- | --- | --- | --- | --- |
| 0 | 0.0034 | 0.0025 | 0.0018 | 0.0013 | 0.0014 |
| 100 | 0.0041 | 0.0032 | 0.0029 | 0.0023 | 0.0027 |
| 200 | 0.0056 | 0.0046 | 0.0049 | 0.0040 | 0.0051 |
| 300 | 0.0075 | 0.0063 | 0.0072 | 0.0059 | 0.0075 |
| 400 | 0.0096 | 0.0082 | 0.0094 | 0.0078 | 0.0099 |
| 600 | 0.0138 | 0.0119 | 0.0140 | 0.0117 | 0.0148 |
| 900 | 0.0204 | 0.0176 | 0.0210 | 0.0174 | 0.0221 |

### The strongest X-ray line, worked through

For 0 0 1, d = 17.5572 Å, so 2θ = 5.03° and sin θ/λ = 0.0285 per Å. Each element's sum is over its atoms in the calculated cell of 40, and holds their phases and thermal factors.

| Element | f (electrons) | Sum, real part | Imaginary part |
| --- | --- | --- | --- |
| O | 7.93 | 0.883 | −0.027 |
| Mg | 11.82 | 3.379 | 0.638 |
| Zn | 29.79 | 3.364 | −0.648 |
| Cd | 47.69 | −6.338 | −0.016 |
| Ba | 55.41 | 0.350 | 0.001 |

Adding f times each sum gives |F| = 136.3 electrons. The line's strength is |F|² times the number of equivalent reflections, 2, times the Lorentz and polarisation factor (1 + cos²2θ)/(sin²θ·cos θ) = 1036.0. Neutrons have the same form without the factor 1 + cos²2θ.

### Lines

From 2θ = 3.1° to 70°, 126 distinct reflections reach 1% of the strongest for X-rays or for neutrons. Reflections that overlap are listed apart.

| h k l | d (Å) | 2θ (°) | Equivalents | X-ray F (electrons) | X-ray strength (strongest = 100) | Neutron F (fm) | Neutron strength (strongest = 100) |
| --- | --- | --- | --- | --- | --- | --- | --- |
| 0 0 1 | 17.5572 | 5.03 | 2 | 136.3 | 100.0 | 13.3 | 23.0 |
| 0 0 2 | 8.7786 | 10.07 | 2 | 24.4 | 0.8 | 24.9 | 20.2 |
| 0 0 4 | 4.3893 | 20.21 | 2 | 34.5 | 0.4 | 23.1 | 4.4 |
| 1 −1 1 | 4.3206 | 20.54 | 2 | 84.5 | 2.2 | 3.9 | 0.1 |
| −1 1 1 | 4.3198 | 20.54 | 2 | 88.1 | 2.4 | 3.4 | 0.1 |
| 1 −1 2 | 3.9749 | 22.35 | 2 | 71.3 | 1.3 | 4.6 | 0.1 |
| −1 1 2 | 3.9737 | 22.36 | 2 | 74.7 | 1.5 | 4.7 | 0.1 |
| 1 −1 3 | 3.5466 | 25.09 | 2 | 110.2 | 2.5 | 2.0 | 0.0 |
| −1 1 3 | 3.5453 | 25.10 | 2 | 113.6 | 2.6 | 0.5 | 0.0 |
| 0 0 5 | 3.5114 | 25.34 | 2 | 51.5 | 0.5 | 15.1 | 1.2 |
| 1 1 0 | 3.4650 | 25.69 | 2 | 73.1 | 1.0 | 11.4 | 0.7 |
| 1 1 −1 | 3.4650 | 25.69 | 2 | 73.4 | 1.1 | 11.5 | 0.7 |
| 1 1 1 | 3.3374 | 26.69 | 2 | 42.4 | 0.3 | 39.6 | 7.6 |
| 1 1 −2 | 3.3374 | 26.69 | 2 | 42.9 | 0.3 | 39.4 | 7.5 |
| 1 −1 4 | 3.1281 | 28.51 | 2 | 195.9 | 6.0 | 10.9 | 0.5 |
| −1 1 4 | 3.1268 | 28.52 | 2 | 205.1 | 6.6 | 8.4 | 0.3 |
| 1 1 2 | 3.1196 | 28.59 | 2 | 75.8 | 0.9 | 36.2 | 5.5 |
| 1 1 −3 | 3.1196 | 28.59 | 2 | 75.8 | 0.9 | 36.3 | 5.6 |
| 0 0 6 | 2.9262 | 30.53 | 2 | 195.3 | 5.2 | 67.5 | 17.0 |
| 1 −1 5 | 2.7588 | 32.43 | 2 | 484.0 | 27.9 | 2.5 | 0.0 |
| −1 1 5 | 2.7578 | 32.44 | 2 | 477.9 | 27.1 | 3.6 | 0.0 |
| 2 0 0 | 2.7357 | 32.71 | 2 | 418.6 | 20.5 | 22.4 | 1.7 |
| 0 2 −1 | 2.7357 | 32.71 | 2 | 417.0 | 20.3 | 22.2 | 1.6 |
| 0 2 0 | 2.7356 | 32.71 | 2 | 410.3 | 19.7 | 19.7 | 1.3 |
| 2 0 −1 | 2.7356 | 32.71 | 2 | 408.6 | 19.5 | 19.4 | 1.2 |
| 2 0 1 | 2.6717 | 33.52 | 2 | 73.8 | 0.6 | 37.2 | 4.3 |
| 0 2 −2 | 2.6717 | 33.52 | 2 | 75.0 | 0.6 | 37.4 | 4.4 |
| 0 2 1 | 2.6714 | 33.52 | 2 | 70.4 | 0.5 | 35.6 | 4.0 |
| 2 0 −2 | 2.6714 | 33.52 | 2 | 71.7 | 0.6 | 35.8 | 4.0 |
| 1 1 4 | 2.5979 | 34.50 | 2 | 537.6 | 30.0 | 110.7 | 36.4 |
| 1 1 −5 | 2.5978 | 34.50 | 2 | 538.7 | 30.2 | 110.9 | 36.5 |
| 2 0 2 | 2.5560 | 35.08 | 2 | 30.4 | 0.1 | 26.3 | 2.0 |
| 0 2 −3 | 2.5560 | 35.08 | 2 | 30.1 | 0.1 | 26.0 | 1.9 |
| 0 2 2 | 2.5556 | 35.09 | 2 | 24.8 | 0.1 | 26.3 | 2.0 |
| 2 0 −3 | 2.5556 | 35.09 | 2 | 24.5 | 0.1 | 25.9 | 1.9 |
| 0 0 7 | 2.5082 | 35.77 | 2 | 230.9 | 5.1 | 67.6 | 12.7 |
| 2 0 3 | 2.4076 | 37.32 | 2 | 54.9 | 0.3 | 48.1 | 5.9 |
| 0 2 −4 | 2.4076 | 37.32 | 2 | 55.2 | 0.3 | 48.3 | 6.0 |
| 0 2 3 | 2.4071 | 37.33 | 2 | 50.5 | 0.2 | 46.8 | 5.6 |
| 2 0 −4 | 2.4071 | 37.33 | 2 | 50.8 | 0.2 | 47.0 | 5.7 |
| 1 1 5 | 2.3530 | 38.22 | 2 | 358.4 | 10.7 | 70.3 | 12.2 |
| 1 1 −6 | 2.3530 | 38.22 | 2 | 356.9 | 10.6 | 70.1 | 12.1 |
| 2 −2 0 | 2.2286 | 40.44 | 2 | 682.5 | 34.1 | 212.1 | 100.0 |
| 0 0 8 | 2.1947 | 41.10 | 2 | 127.1 | 1.1 | 21.2 | 1.0 |
| 2 −2 2 | 2.1603 | 41.78 | 2 | 21.7 | 0.0 | 24.5 | 1.3 |
| −2 2 2 | 2.1599 | 41.79 | 2 | 18.8 | 0.0 | 24.5 | 1.3 |
| 1 1 6 | 2.1342 | 42.31 | 2 | 46.5 | 0.1 | 36.5 | 2.7 |
| 1 1 −7 | 2.1342 | 42.31 | 2 | 45.5 | 0.1 | 36.5 | 2.7 |
| 2 0 5 | 2.0811 | 43.45 | 2 | 162.9 | 1.7 | 33.1 | 2.1 |
| 0 2 −6 | 2.0811 | 43.45 | 2 | 162.8 | 1.7 | 33.1 | 2.1 |
| 0 2 5 | 2.0806 | 43.46 | 2 | 166.6 | 1.7 | 34.7 | 2.4 |
| 2 0 −6 | 2.0806 | 43.46 | 2 | 166.6 | 1.7 | 34.6 | 2.3 |
| 0 0 9 | 1.9508 | 46.51 | 2 | 288.3 | 4.4 | 73.7 | 9.4 |
| 1 1 7 | 1.9427 | 46.72 | 2 | 156.4 | 1.3 | 77.0 | 10.2 |
| 1 1 −8 | 1.9427 | 46.72 | 2 | 156.1 | 1.3 | 76.4 | 10.1 |
| 3 −1 1 | 1.8535 | 49.11 | 2 | 32.5 | 0.0 | 38.8 | 2.4 |
| 1 −3 2 | 1.8535 | 49.11 | 2 | 32.9 | 0.1 | 38.6 | 2.4 |
| −1 3 1 | 1.8533 | 49.12 | 2 | 28.6 | 0.0 | 38.7 | 2.4 |
| −3 1 2 | 1.8533 | 49.12 | 2 | 29.0 | 0.0 | 38.6 | 2.4 |
| 3 −1 2 | 1.8136 | 50.27 | 2 | 62.7 | 0.2 | 35.3 | 1.9 |
| 1 −3 3 | 1.8135 | 50.27 | 2 | 62.7 | 0.2 | 35.5 | 1.9 |
| −1 3 2 | 1.8133 | 50.28 | 2 | 71.7 | 0.2 | 34.0 | 1.8 |
| −3 1 3 | 1.8133 | 50.28 | 2 | 71.6 | 0.2 | 34.2 | 1.8 |
| 2 0 7 | 1.7811 | 51.25 | 2 | 193.9 | 1.6 | 28.7 | 1.2 |
| 0 2 −8 | 1.7811 | 51.25 | 2 | 193.7 | 1.6 | 28.8 | 1.2 |
| 0 2 7 | 1.7807 | 51.26 | 2 | 196.8 | 1.7 | 29.3 | 1.3 |
| 2 0 −8 | 1.7807 | 51.26 | 2 | 196.6 | 1.7 | 29.4 | 1.3 |
| 1 1 8 | 1.7765 | 51.39 | 2 | 68.1 | 0.2 | 105.2 | 16.3 |
| 1 1 −9 | 1.7765 | 51.39 | 2 | 68.4 | 0.2 | 105.2 | 16.3 |
| 2 −2 6 | 1.7733 | 51.49 | 2 | 150.6 | 1.0 | 64.2 | 6.0 |
| −2 2 6 | 1.7726 | 51.51 | 2 | 155.1 | 1.0 | 64.9 | 6.2 |
| 0 0 10 | 1.7557 | 52.05 | 2 | 404.9 | 6.8 | 105.0 | 15.9 |
| 2 2 −1 | 1.7410 | 52.52 | 2 | 601.6 | 14.7 | 209.2 | 62.1 |
| 3 −1 4 | 1.6917 | 54.17 | 2 | 439.4 | 7.3 | 107.0 | 15.4 |
| 1 −3 5 | 1.6917 | 54.17 | 2 | 440.5 | 7.3 | 107.3 | 15.5 |
| −1 3 4 | 1.6913 | 54.19 | 2 | 442.9 | 7.4 | 107.3 | 15.5 |
| −3 1 5 | 1.6913 | 54.19 | 2 | 443.7 | 7.4 | 107.5 | 15.6 |
| 2 −2 7 | 1.6663 | 55.07 | 2 | 182.4 | 1.2 | 65.2 | 5.6 |
| −2 2 7 | 1.6656 | 55.09 | 2 | 191.7 | 1.3 | 65.6 | 5.7 |
| 1 1 9 | 1.6324 | 56.31 | 2 | 35.5 | 0.0 | 54.8 | 3.8 |
| 1 1 −10 | 1.6324 | 56.31 | 2 | 34.8 | 0.0 | 54.9 | 3.8 |
| 3 −1 5 | 1.6183 | 56.85 | 2 | 303.6 | 3.1 | 70.2 | 6.2 |
| 1 −3 6 | 1.6183 | 56.85 | 2 | 302.3 | 3.1 | 70.0 | 6.1 |
| −1 3 5 | 1.6178 | 56.87 | 2 | 294.1 | 2.9 | 68.9 | 5.9 |
| −3 1 6 | 1.6178 | 56.87 | 2 | 292.8 | 2.9 | 68.7 | 5.9 |
| 3 −1 6 | 1.5417 | 59.95 | 2 | 36.3 | 0.0 | 36.0 | 1.5 |
| 1 −3 7 | 1.5416 | 59.96 | 2 | 35.4 | 0.0 | 36.0 | 1.5 |
| −1 3 6 | 1.5412 | 59.98 | 2 | 38.2 | 0.0 | 36.0 | 1.5 |
| −3 1 7 | 1.5412 | 59.98 | 2 | 37.3 | 0.0 | 36.0 | 1.5 |
| 2 0 9 | 1.5330 | 60.33 | 2 | 358.9 | 3.8 | 57.7 | 3.8 |
| 0 2 −10 | 1.5330 | 60.33 | 2 | 359.2 | 3.8 | 57.6 | 3.8 |
| 0 2 9 | 1.5327 | 60.34 | 2 | 356.3 | 3.8 | 57.1 | 3.7 |
| 2 0 −10 | 1.5327 | 60.34 | 2 | 356.4 | 3.8 | 57.0 | 3.7 |
| 1 1 10 | 1.5073 | 61.47 | 2 | 217.8 | 1.3 | 62.4 | 4.3 |
| 1 1 −11 | 1.5073 | 61.47 | 2 | 217.5 | 1.3 | 62.6 | 4.4 |
| 2 2 5 | 1.4962 | 61.97 | 2 | 141.7 | 0.6 | 64.6 | 4.6 |
| 2 2 −7 | 1.4962 | 61.97 | 2 | 140.0 | 0.5 | 64.1 | 4.5 |
| 3 1 4 | 1.4723 | 63.09 | 2 | 380.3 | 3.9 | 1.8 | 0.0 |
| 1 3 −6 | 1.4723 | 63.09 | 2 | 379.5 | 3.9 | 1.7 | 0.0 |
| 1 3 4 | 1.4722 | 63.10 | 2 | 375.8 | 3.8 | 2.3 | 0.0 |
| 3 1 −6 | 1.4722 | 63.10 | 2 | 374.9 | 3.8 | 2.3 | 0.0 |
| 2 −2 9 | 1.4682 | 63.29 | 2 | 239.3 | 1.5 | 70.3 | 5.3 |
| −2 2 9 | 1.4676 | 63.32 | 2 | 245.5 | 1.6 | 71.6 | 5.4 |
| 3 −1 7 | 1.4647 | 63.46 | 2 | 128.8 | 0.4 | 73.9 | 5.8 |
| 1 −3 8 | 1.4647 | 63.46 | 2 | 128.7 | 0.4 | 73.4 | 5.7 |
| −1 3 7 | 1.4642 | 63.48 | 2 | 127.5 | 0.4 | 74.3 | 5.8 |
| −3 1 8 | 1.4642 | 63.48 | 2 | 127.3 | 0.4 | 73.8 | 5.8 |
| 0 0 12 | 1.4631 | 63.54 | 2 | 174.7 | 0.8 | 81.3 | 7.0 |
| 2 2 6 | 1.4302 | 65.18 | 2 | 167.6 | 0.7 | 63.6 | 4.1 |
| 2 2 −8 | 1.4302 | 65.18 | 2 | 169.3 | 0.7 | 64.1 | 4.2 |
| 3 −1 8 | 1.3894 | 67.34 | 2 | 49.2 | 0.1 | 100.9 | 9.9 |
| 1 −3 9 | 1.3894 | 67.34 | 2 | 49.4 | 0.1 | 101.0 | 9.9 |
| −1 3 8 | 1.3889 | 67.37 | 2 | 49.5 | 0.1 | 100.9 | 9.9 |
| −3 1 9 | 1.3889 | 67.37 | 2 | 49.7 | 0.1 | 101.0 | 9.9 |
| 2 −2 10 | 1.3794 | 67.89 | 2 | 351.8 | 2.8 | 103.4 | 10.3 |
| −2 2 10 | 1.3789 | 67.92 | 2 | 343.0 | 2.7 | 102.2 | 10.1 |
| 4 0 −1 | 1.3720 | 68.31 | 2 | 509.8 | 5.9 | 202.0 | 39.0 |
| 0 4 −1 | 1.3720 | 68.31 | 2 | 510.0 | 5.9 | 202.1 | 39.0 |
| 3 −3 5 | 1.3685 | 68.51 | 2 | 366.4 | 3.0 | 4.0 | 0.0 |
| −3 3 5 | 1.3681 | 68.53 | 2 | 354.4 | 2.8 | 5.3 | 0.0 |
| 4 −2 0 | 1.3655 | 68.68 | 2 | 313.0 | 2.2 | 23.7 | 0.5 |
| 2 −4 1 | 1.3655 | 68.68 | 2 | 311.9 | 2.2 | 23.4 | 0.5 |
| −4 2 1 | 1.3655 | 68.68 | 2 | 295.4 | 2.0 | 15.9 | 0.2 |
| 2 −4 0 | 1.3655 | 68.68 | 2 | 296.7 | 2.0 | 16.2 | 0.2 |
| 4 −2 1 | 1.3574 | 69.15 | 2 | 48.9 | 0.1 | 36.5 | 1.3 |
| 2 −4 2 | 1.3574 | 69.15 | 2 | 49.7 | 0.1 | 36.8 | 1.3 |

## Limits

As a test, six supercells were drawn from the harmonic phonons' own distribution of displacements, with zero-point motion. This is the rms force that the harmonic constants miss in them, as a share of the whole, at the first of 100, 300 and 600 K where it passes 40%. The test's supercell is smaller than the phonons', and has harmonic constants of its own. A large share need not shift an element's mean frequency much.

| T (K) | All atoms of ordering F1-1 | O | Mg | Zn | Cd | Ba |
| --- | --- | --- | --- | --- | --- | --- |
| 600 | 38% | 38% | 43% | 38% | 36% | 37% |

| T (K) | All atoms of ordering F1-18 | O | Mg | Zn | Cd | Ba |
| --- | --- | --- | --- | --- | --- | --- |
| 600 | 39% | 39% | 38% | 48% | 34% | 33% |

Texture, absorption, anomalous scattering and diffuse scattering are left out. Each ordering is periodic, so lines that come only from its order would be weaker, broader or absent in a disordered sample. Neutrons are strongly absorbed by natural Cd, and that absorption is left out. For Mg in ordering F1-1 43% of the rms force isn't harmonic at 600 K, so that element's motion is rough from there. For Zn in ordering F1-18 48% of the rms force isn't harmonic at 600 K, so that element's motion is rough from there. No separate long-range electric term is added to the phonons, so the splitting of longitudinal from transverse optical modes is missing at Γ and rough near it.


The warm cell and its lines' angles use the first run's expansion, which a later run with smaller strains replaced.